# Local structure and the atoms' vibrations: K2Ca2Ge3F18, polymorph F3-1

The nominal charges in K2Ca2Ge3F18 are K +1, Ca +2, Ge +4 and F -1.

The phonons here are calculated in the learned interatomic potential that was used for the structure search.

Total scattering and X-ray absorption fine structure see distances between atoms, blurred by vibration. Neighbours tend to move together, so the blur is less than their separate motions would give. For two atoms joined by the unit vector d, the mean square relative displacement is σ² = d·U₁·d + d·U₂·d − 2⟨(d·u₁)(d·u₂)⟩, where U is an atom's own mean square displacement and the last term is summed over all the phonons with their phases.

Polymorph F3-1's values are those of ordering F3-1 (P2_1/c, 50 atoms) alone. It stands for 100% of the weight at 300 K, which is its own and that of any other orderings that weren't calculated and are assigned to it. It is periodic, so disorder among the sites isn't included.

## Polymorph F3-1

The phonons are the learned potential's, from a supercell of 2900 atoms and a mesh of 12×6×4 wave vectors. Distances are those of its static structure, with no thermal expansion.

### Near contacts

Each row is a set of contacts that symmetry makes equal, in the first shell of its two elements. Two elements are listed if their shortest distance is within 1.25 times the larger of their nearest-neighbour distances. A shell ends at the widest gap in their distances that begins within 1.35 times the shortest. σ² is in Å². The last column is the share of the two atoms' separate motion at 300 K that their moving together removes.

| Pair | Length (Å) | In the primitive cell | σ² at 20 K | σ² at 100 K | σ² at 200 K | σ² at 300 K | σ² at 450 K | σ² at 600 K | Correlation |
| --- | --- | --- | --- | --- | --- | --- | --- | --- | --- |
| K–F | 2.614 | 4 | 0.0058 | 0.0076 | 0.0119 | 0.0168 | 0.0243 | 0.0321 | 51% |
| K–F | 2.681 | 4 | 0.0066 | 0.0082 | 0.0127 | 0.0178 | 0.0259 | 0.0341 | 56% |
| K–F | 2.711 | 4 | 0.0070 | 0.0093 | 0.0148 | 0.0210 | 0.0307 | 0.0405 | 49% |
| K–F | 2.731 | 4 | 0.0064 | 0.0091 | 0.0148 | 0.0211 | 0.0309 | 0.0407 | 32% |
| K–F | 2.778 | 4 | 0.0077 | 0.0123 | 0.0210 | 0.0303 | 0.0446 | 0.0590 | 28% |
| K–F | 2.901 | 4 | 0.0085 | 0.0125 | 0.0210 | 0.0302 | 0.0445 | 0.0590 | 23% |
| K–F | 2.939 | 4 | 0.0101 | 0.0168 | 0.0296 | 0.0431 | 0.0637 | 0.0846 | 21% |
| K–F | 3.006 | 4 | 0.0090 | 0.0144 | 0.0247 | 0.0358 | 0.0528 | 0.0701 | 7% |
| K–F | 3.318 | 4 | 0.0095 | 0.0154 | 0.0267 | 0.0388 | 0.0574 | 0.0761 | 7% |
| K–F | 3.324 | 4 | 0.0084 | 0.0160 | 0.0287 | 0.0420 | 0.0621 | 0.0824 | −3% |
| Ca–F | 2.265 | 4 | 0.0035 | 0.0039 | 0.0050 | 0.0065 | 0.0090 | 0.0116 | 62% |
| Ca–F | 2.292 | 4 | 0.0040 | 0.0043 | 0.0054 | 0.0070 | 0.0098 | 0.0126 | 64% |
| Ca–F | 2.310 | 4 | 0.0039 | 0.0044 | 0.0058 | 0.0077 | 0.0107 | 0.0139 | 58% |
| Ca–F | 2.322 | 4 | 0.0043 | 0.0047 | 0.0061 | 0.0080 | 0.0112 | 0.0146 | 64% |
| Ca–F | 2.322 | 4 | 0.0038 | 0.0043 | 0.0058 | 0.0077 | 0.0108 | 0.0140 | 55% |
| Ca–F | 2.342 | 4 | 0.0043 | 0.0048 | 0.0066 | 0.0088 | 0.0124 | 0.0162 | 59% |
| Ca–F | 2.429 | 4 | 0.0057 | 0.0069 | 0.0103 | 0.0142 | 0.0205 | 0.0269 | 49% |
| Ca–F | 2.544 | 4 | 0.0069 | 0.0093 | 0.0148 | 0.0210 | 0.0306 | 0.0404 | 23% |
| Ge–F | 1.759 | 4 | 0.0018 | 0.0018 | 0.0019 | 0.0020 | 0.0024 | 0.0029 | 91% |
| Ge–F | 1.773 | 4 | 0.0018 | 0.0019 | 0.0019 | 0.0021 | 0.0026 | 0.0031 | 90% |
| Ge–F | 1.783 | 4 | 0.0019 | 0.0019 | 0.0020 | 0.0022 | 0.0027 | 0.0033 | 88% |
| Ge–F | 1.784 | 4 | 0.0019 | 0.0019 | 0.0020 | 0.0022 | 0.0027 | 0.0033 | 87% |
| Ge–F | 1.786 | 4 | 0.0019 | 0.0019 | 0.0020 | 0.0022 | 0.0027 | 0.0033 | 88% |
| Ge–F | 1.788 | 4 | 0.0019 | 0.0019 | 0.0020 | 0.0023 | 0.0028 | 0.0034 | 85% |
| Ge–F | 1.793 | 4 | 0.0020 | 0.0020 | 0.0021 | 0.0023 | 0.0029 | 0.0035 | 90% |
| Ge–F | 1.802 | 4 | 0.0020 | 0.0020 | 0.0021 | 0.0024 | 0.0030 | 0.0036 | 86% |
| Ge–F | 1.826 | 4 | 0.0022 | 0.0022 | 0.0023 | 0.0027 | 0.0034 | 0.0042 | 87% |

Where a shell is narrow, a measurement sees its thermal σ² and the static variance of its lengths added together. By kind, and split at any gap of over 0.2 Å, these are:

| Pair | Contacts in the primitive cell | Mean length (Å) | Static variance (Å²) | Thermal σ² at 20 K (Å²) | At 300 K | Range of lengths (Å) | Range of σ² at 300 K |
| --- | --- | --- | --- | --- | --- | --- | --- |
| K–F from 2.61 Å | 32 | 2.795 | 0.0167 | 0.0076 | 0.0270 | 2.614 to 3.006 | 0.0168 to 0.0431 |
| K–F from 3.32 Å | 8 | 3.321 | 0.0000 | 0.0090 | 0.0404 | 3.318 to 3.324 | 0.0388 to 0.0420 |
| Ca–F | 32 | 2.353 | 0.0072 | 0.0045 | 0.0101 | 2.265 to 2.544 | 0.0065 to 0.0210 |
| Ge–F | 36 | 1.788 | 0.0003 | 0.0019 | 0.0023 | 1.759 to 1.826 | 0.0020 to 0.0027 |

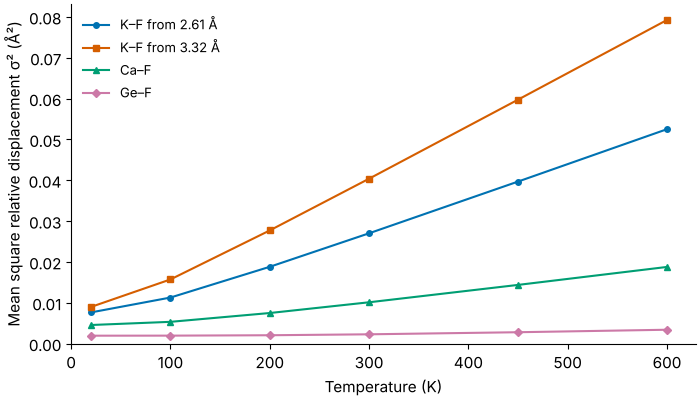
The mean σ² of each kind of near contact in F3-1. A stiff bond has a small value that rises slowly.

### Pair distribution

Every pair within 13.5 Å adds a Gaussian of variance σ² at its distance. With ρᵢⱼ(r) the pairs of two elements per Å and per atom, each counted from both of its atoms, ρ the atoms per Å³ and w an element's weight, G(r) = Σ wᵢ·wⱼ·ρᵢⱼ(r)/(⟨w⟩²·r) − 4πr·ρ. Here ρ = 1/13.919. For X-rays w is taken as the atomic number, and for neutrons it is the natural element's scattering length in pymatgen's table. At 300 K, in 1/Å²:

| r (Å) | X-rays | neutrons |
| --- | --- | --- |
| 1.20 | −1.08 | −1.08 |
| 1.30 | −1.17 | −1.17 |
| 1.40 | −1.26 | −1.26 |
| 1.50 | −1.35 | −1.35 |
| 1.60 | −1.44 | −1.44 |
| 1.70 | 0.79 | 0.53 |
| 1.80 | 8.07 | 6.97 |
| 1.90 | −0.83 | −0.93 |
| 2.00 | −1.80 | −1.80 |
| 2.10 | −1.75 | −1.78 |
| 2.20 | −0.98 | −1.16 |
| 2.30 | 0.06 | −0.20 |
| 2.40 | 0.25 | 1.05 |
| 2.50 | 0.86 | 3.24 |
| 2.60 | 0.40 | 2.26 |
| 2.70 | −0.58 | 0.14 |
| 2.80 | −0.93 | −0.32 |
| 2.90 | −1.15 | −0.37 |
| 3.00 | −1.38 | −0.54 |
| 3.10 | −1.60 | −0.84 |
| 3.20 | −1.41 | −1.13 |
| 3.30 | −0.50 | −1.14 |
| 3.40 | −0.50 | −1.25 |
| 3.50 | −0.63 | −0.76 |
| 3.60 | −0.33 | −0.12 |
| 3.70 | −0.65 | −0.80 |
| 3.80 | −0.29 | −0.72 |
| 3.90 | 0.86 | −0.33 |
| 4.00 | 1.71 | −0.02 |
| 4.10 | 1.40 | 0.02 |
| 4.20 | 1.06 | 0.20 |
| 4.30 | 0.99 | 0.46 |
| 4.40 | 0.51 | 0.38 |
| 4.50 | −0.10 | 0.09 |
| 4.60 | −0.07 | 0.16 |
| 4.70 | 0.96 | 0.82 |
| 4.80 | 2.22 | 1.45 |
| 4.90 | 2.18 | 1.36 |
| 5.00 | 1.23 | 0.89 |
| 5.10 | 0.42 | 0.55 |
| 5.20 | −0.62 | 0.04 |
| 5.30 | −1.58 | −0.57 |
| 5.40 | −1.99 | −1.00 |
| 5.50 | −1.99 | −1.12 |
| 5.60 | −1.79 | −1.01 |
| 5.70 | −1.43 | −0.78 |
| 5.80 | −0.90 | −0.43 |
| 5.90 | −0.42 | −0.09 |
| 6.00 | −0.08 | 0.14 |
| 6.10 | 0.12 | 0.24 |
| 6.20 | 0.54 | 0.49 |
| 6.30 | 0.96 | 0.81 |
| 6.40 | 0.95 | 0.82 |
| 6.50 | 0.87 | 0.65 |
| 6.60 | 0.64 | 0.48 |
| 6.70 | 0.19 | 0.28 |
| 6.80 | −0.19 | −0.01 |
| 6.90 | −0.24 | −0.26 |
| 7.00 | 0.02 | −0.37 |
| 7.10 | 0.44 | −0.35 |
| 7.20 | 0.82 | −0.21 |
| 7.30 | 0.61 | −0.19 |
| 7.40 | −0.20 | −0.36 |
| 7.50 | −0.78 | −0.48 |
| 7.60 | −0.62 | −0.37 |
| 7.70 | −0.08 | −0.06 |
| 7.80 | 0.14 | 0.23 |
| 7.90 | −0.01 | 0.30 |
| 8.00 | −0.11 | 0.18 |

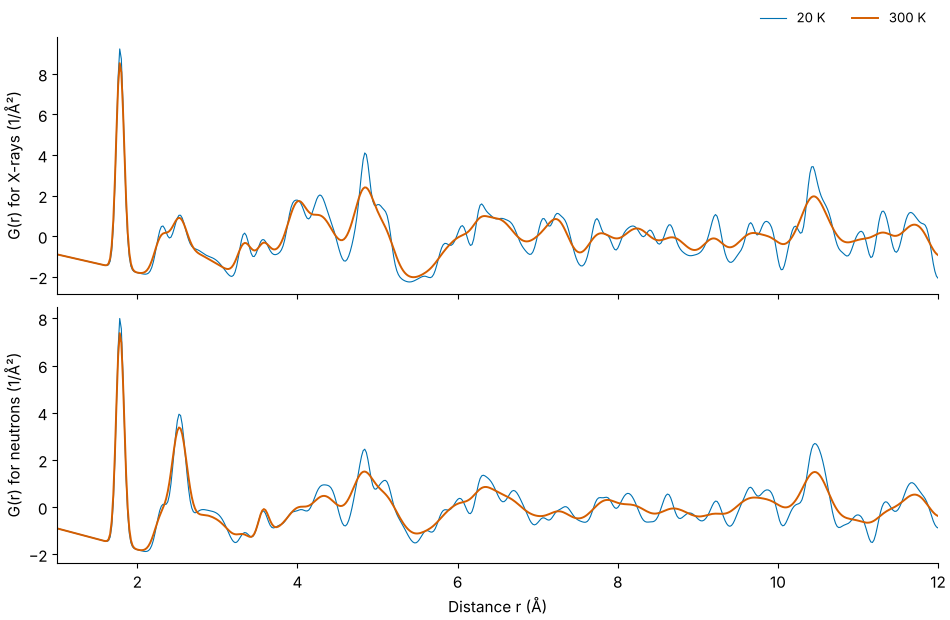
The reduced pair distribution function of F3-1 at 20 and 300 K, weighted for X-rays and for neutrons. The peaks' widths come from harmonic vibration alone, with no instrument's blur.

### Kinetic energies and isotopes

An atom's kinetic energy K is half of its share of every mode's energy, and its mean force constant is its mass times its mean square angular frequency. K exceeds the classical 3kT/2 by an amount that, when hot, goes as the force constant over the mass, so among one element's sites the stiffest draws the heavy isotopes most. Modes too soft to count elsewhere are given their classical energy here. For a nominal isotope one unit heavier than the element's mean mass m, whether or not it has one, ln β = (K/kT − 3/2)/(m + 1), to first order in the mass. For the first site below at 300 K that is (48.897/25.852 − 1.5)/(19.00 + 1) = 19.57×10⁻³. Between two phases at equilibrium the difference of their 1000 ln β is the vibrational part of the fractionation, per thousand. In the heaviest elements the nucleus's size matters more.

| Element | Atoms | Nearest neighbour (Å) | K at 20 K (meV) | K at 300 K | K at 600 K | Force constant (N/m) | 1000 ln β at 300 K | At 600 K |
| --- | --- | --- | --- | --- | --- | --- | --- | --- |
| F | 4 | 1.773 | 30.939 | 48.897 | 83.011 | 169 | 19.57 | 5.28 |
| F | 4 | 1.783 | 31.138 | 48.730 | 82.893 | 165 | 19.25 | 5.16 |
| F | 4 | 1.826 | 30.403 | 47.914 | 82.394 | 149 | 17.67 | 4.68 |
| F | 4 | 1.786 | 32.887 | 49.452 | 83.271 | 177 | 20.65 | 5.53 |
| F | 4 | 1.793 | 32.392 | 49.162 | 83.098 | 171 | 20.08 | 5.36 |
| F | 4 | 1.788 | 30.935 | 48.742 | 82.909 | 166 | 19.27 | 5.18 |
| F | 4 | 1.802 | 30.980 | 48.440 | 82.705 | 159 | 18.69 | 4.98 |
| F | 4 | 1.759 | 30.437 | 48.905 | 83.037 | 170 | 19.59 | 5.30 |
| F | 4 | 1.784 | 30.549 | 48.851 | 82.990 | 168 | 19.48 | 5.25 |
| K | 4 | 2.614 | 10.656 | 39.901 | 78.123 | 35 | 1.08 | 0.27 |
| Ca | 4 | 2.265 | 21.516 | 43.173 | 79.813 | 145 | 4.14 | 1.06 |
| Ge | 2 | 1.783 | 30.376 | 49.135 | 83.161 | 665 | 5.44 | 1.47 |
| Ge | 4 | 1.759 | 30.032 | 48.956 | 83.056 | 652 | 5.35 | 1.44 |

## Limits

As a test, six supercells were drawn from the harmonic phonons' own distribution of displacements, with zero-point motion. This is the rms force that the harmonic constants miss in them, as a share of the whole, at the first of 100, 300 and 600 K where it passes 40%. The test's supercell is smaller than the phonons', and has harmonic constants of its own. A large share need not shift an element's mean frequency much.

| T (K) | All atoms of F3-1 | F | K | Ca | Ge |
| --- | --- | --- | --- | --- | --- |
| 600 | 39% | 42% | 65% | 39% | 30% |

The motion is harmonic, so the peaks are symmetric. These values have no error bar of their own. For K in F3-1 65% of the rms force isn't harmonic at 600 K, so that element's motion is rough from there. No separate long-range electric term is added to the phonons, so the splitting of longitudinal from transverse optical modes is missing at Γ and rough near it.
